# Inelastic neutron scattering: K8MnZn2Co2Cu2PtF24, polymorph F1

The nominal charges in K8MnZn2Co2Cu2PtF24 are K +1, Mn +2, Zn +2, Co +2, Cu +2, Pt +2 and F -1.

The phonons here are calculated in the learned interatomic potential that was used for the structure search.

A neutron that creates a phonon loses that phonon's energy, so the scattering at each momentum transfer Q maps the spectrum. For one mode of angular frequency ω and eigenvector e, the strength is |Σ b·exp(−Q·U·Q/2)·(Q·e)/√m|²·(n + 1)·ħ/(2ω). Σ runs over the primitive cell's N atoms, b is the natural element's coherent scattering length in pymatgen's table, U the atom's mean square displacement, m its mass and n the mode's occupation. The dynamical matrix is taken at Q with the atoms' positions in its phases, so e already holds the phase factor through which the atoms interfere. S(Q, E) is the sum of the strengths in an energy bin, averaged over the directions of Q, and divided by N and by the bin's width. Modes under 0.1 THz are left out.

Polymorph F1's values are those of ordering F2-14 (P1, 40 atoms) alone. It stands for 100% of the weight at 300 K, which is its own and that of any other orderings that weren't calculated and are assigned to it. It is periodic, so disorder among the sites isn't included.

## Polymorph F1

The phonons are the learned potential's, from a supercell of 400 atoms. In each of 40 shells of Q, 0.25 1/Å thick, 100 vectors were drawn at random. The table gives S(Q, E) in thousandths of fm² per meV and atom, averaged over ranges of Q in 1/Å. Empty rows are skipped. Below the optical modes the scattering comes from few of the vectors, and is the least sure. Warming fills the low modes, but its thermal factor also weakens every one-phonon line, so the warm spectrum can lie under the cold one at high energies.

| Energy (meV) | 20 K, Q 0 to 2 | 20 K, Q 2 to 4 | 20 K, Q 4 to 6 | 20 K, Q 6 to 8 | 20 K, Q 8 to 10 | 300 K, Q 2 to 10 |
| --- | --- | --- | --- | --- | --- | --- |
| 0.0 to 1.9 | 0.1 | 1.6 | 4.9 | 28.6 | 6.6 | 56.9 |
| 1.9 to 3.9 | 0.5 | 11.8 | 35.1 | 65.4 | 83.5 | 183.9 |
| 3.9 to 5.8 | 1.5 | 33.9 | 95.0 | 165.5 | 199.7 | 299.6 |
| 5.8 to 7.7 | 2.1 | 40.9 | 95.3 | 158.9 | 230.4 | 237.0 |
| 7.7 to 9.7 | 2.4 | 39.8 | 102.2 | 180.8 | 233.6 | 222.7 |
| 9.7 to 11.6 | 2.5 | 40.0 | 100.2 | 181.7 | 248.1 | 201.7 |
| 11.6 to 13.6 | 3.4 | 42.3 | 103.7 | 189.1 | 258.4 | 184.3 |
| 13.6 to 15.5 | 3.9 | 41.3 | 106.1 | 183.7 | 254.9 | 165.4 |
| 15.5 to 17.4 | 3.6 | 35.0 | 87.0 | 144.1 | 208.6 | 121.9 |
| 17.4 to 19.4 | 4.2 | 32.7 | 77.7 | 134.8 | 188.5 | 100.9 |
| 19.4 to 21.3 | 4.0 | 28.3 | 65.0 | 127.2 | 165.6 | 84.8 |
| 21.3 to 23.2 | 5.0 | 30.8 | 74.9 | 137.1 | 193.1 | 91.0 |
| 23.2 to 25.2 | 4.4 | 25.3 | 60.7 | 113.1 | 149.1 | 68.7 |
| 25.2 to 27.1 | 4.1 | 24.4 | 57.2 | 98.6 | 141.2 | 61.3 |
| 27.1 to 29.0 | 4.0 | 21.6 | 50.5 | 89.8 | 124.3 | 51.7 |
| 29.0 to 31.0 | 3.2 | 17.0 | 43.6 | 71.4 | 102.1 | 40.7 |
| 31.0 to 32.9 | 2.3 | 12.6 | 33.9 | 53.4 | 80.4 | 30.5 |
| 32.9 to 34.9 | 1.7 | 9.2 | 24.8 | 43.2 | 60.8 | 23.5 |
| 34.9 to 36.8 | 1.6 | 9.0 | 23.8 | 41.8 | 58.6 | 22.4 |
| 36.8 to 38.7 | 0.9 | 7.0 | 18.4 | 30.0 | 46.1 | 17.3 |
| 38.7 to 40.7 | 0.5 | 4.1 | 10.9 | 18.7 | 26.4 | 11.1 |
| 40.7 to 42.6 | 0.3 | 3.0 | 8.9 | 14.2 | 19.9 | 8.5 |
| 42.6 to 44.5 | 0.1 | 1.9 | 4.8 | 8.6 | 12.5 | 4.9 |
| 44.5 to 46.5 | 0.1 | 2.1 | 4.4 | 9.1 | 13.8 | 5.2 |
| 46.5 to 48.4 | 0.6 | 4.0 | 10.4 | 19.0 | 26.4 | 10.6 |
| 48.4 to 50.3 | 0.3 | 2.2 | 5.7 | 11.6 | 14.9 | 5.9 |
| 50.3 to 52.3 | 0.4 | 2.2 | 5.6 | 8.7 | 14.1 | 5.1 |
| 52.3 to 54.2 | 0.7 | 4.6 | 11.8 | 19.5 | 28.2 | 10.7 |
| 54.2 to 56.2 | 0.6 | 3.3 | 8.4 | 13.8 | 19.7 | 7.4 |
| 56.2 to 58.1 | 0.4 | 1.7 | 4.2 | 6.9 | 10.2 | 3.7 |
| 58.1 to 60.0 | 0.1 | 0.8 | 2.2 | 3.7 | 5.3 | 2.0 |
| 60.0 to 62.0 | 0.3 | 1.7 | 4.1 | 7.3 | 11.5 | 3.7 |
| 62.0 to 63.9 | 0.8 | 3.2 | 9.4 | 15.2 | 23.3 | 7.9 |
| 63.9 to 65.8 | 1.1 | 4.3 | 11.2 | 18.9 | 28.2 | 9.5 |
| 65.8 to 67.8 | 0.5 | 2.1 | 5.7 | 9.2 | 13.8 | 4.2 |
| 67.8 to 69.7 | 0.8 | 3.1 | 8.4 | 13.0 | 21.7 | 6.7 |
| 69.7 to 71.6 | 0.9 | 3.5 | 9.3 | 15.5 | 23.9 | 7.0 |
| 71.6 to 73.6 | 0.3 | 1.0 | 2.7 | 4.7 | 7.7 | 2.2 |
| 73.6 to 75.5 | 0.2 | 1.0 | 2.5 | 3.5 | 6.6 | 1.9 |

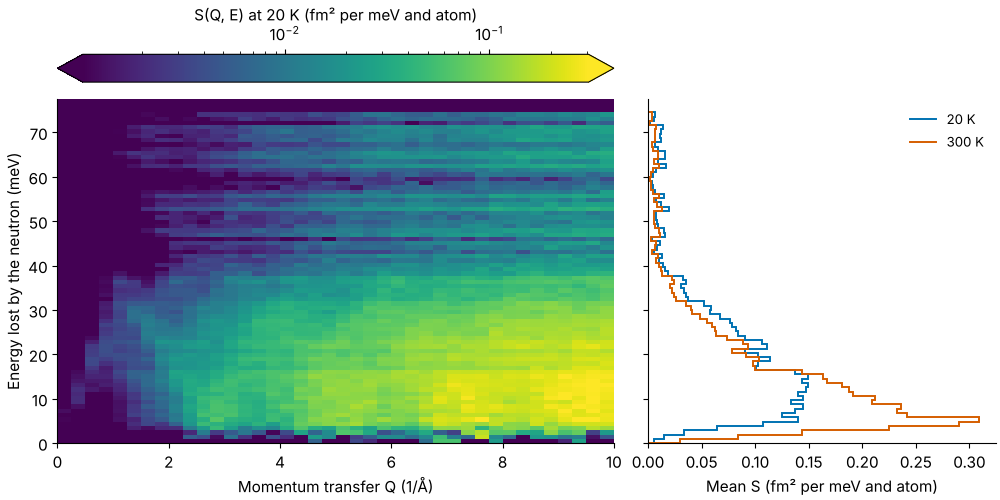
The coherent one-phonon scattering by a powder of F1 at 20 K (left, on a logarithmic scale), and its mean over Q from 2 to 10 1/Å at two temperatures (right). The speckle comes from sampling 100 vectors in each shell of Q.

These are the peaks of the mean spectrum at 20 K. A peak is a bin, 0.97 meV wide, that stands over three combined standard errors above the dip between it and any higher one. The search starts after the first bin that lies wholly above 0.1 THz, and at most the ten highest are listed.

| Energy (meV) | THz | S (fm² per meV and atom) | Standard error of S over ten batches of directions |
| --- | --- | --- | --- |
| 8.2 | 1.99 | 0.1446 | ±0.0027 |
| 13.1 | 3.16 | 0.1494 | ±0.0020 |
| 18.9 | 4.56 | 0.1139 | ±0.0015 |
| 21.8 | 5.27 | 0.1114 | ±0.0015 |
| 36.3 | 8.78 | 0.0359 | ±0.0011 |
| 47.0 | 11.35 | 0.0155 | ±0.0004 |
| 52.8 | 12.76 | 0.0198 | ±0.0005 |
| 55.7 | 13.46 | 0.0151 | ±0.0004 |
| 62.4 | 15.10 | 0.0163 | ±0.0004 |
| 64.4 | 15.57 | 0.0157 | ±0.0004 |

## Limits

As a test, six supercells were drawn from the harmonic phonons' own distribution of displacements, with zero-point motion. This is the rms force that the harmonic constants miss in them, as a share of the whole, at the first of 100, 300 and 600 K where it passes 40%. A large share need not shift an element's mean frequency much.

| T (K) | All atoms of F1 | F | K | Mn | Co | Cu | Zn | Pt |
| --- | --- | --- | --- | --- | --- | --- | --- | --- |
| 300 | 36% | 36% | 50% | 31% | 34% | 28% | 37% | 26% |
| 600 | 56% | 57% | 74% | 42% | 45% | 41% | 45% | 36% |

The bars cover the sampling alone. Incoherent scattering, absorption, scattering by several phonons and the modes' widths are left out, as is which Q and E an instrument can reach. In F1 56% of the rms force at 600 K isn't harmonic, so its values at that temperature and above are rough. For K in F1 50% of the rms force isn't harmonic at 300 K, so that element's motion is rough from there. No separate long-range electric term is added to the phonons, so the splitting of longitudinal from transverse optical modes is missing at Γ and rough near it. The potential has no spins, and magnetic scattering is left out.
